# Dopants: Li5H2NO2, polymorph S26

The nominal charges in Li5H2NO2 are Li +1, H +1, N -3 and O -2.

## The set-up

A dopant is useful if it takes a site as an ion of another charge, and leaves its spare electron or hole in a band. For each of the crystal's ions, the ion of one charge more or less that is nearest to it in tabulated radius, from a list of common dopants, was tried where one was near enough.

The supercell of 120 atoms, the settings of VASP's r²SCAN+rVV10, the formation energy and the crystal's chemical potentials are those of the native point defects. There the perfect cell's energy was −636.8939 eV, and HSE06's band edges gave E_v = −0.054 eV and a gap of 5.06 eV.

## The dopants' chemical potentials

Each dopant is as rich as it can be without forming its pure element, or one of a few of its binaries with the crystal's elements. Unlike the crystal's own competing phases, these keep their calculated energies. Its other compounds weren't calculated, and any that form first would raise its formation energy, so these values favour dissolving it. The transition levels don't depend on that. A substitute was tried ionised and neutral, and with one more carrier if the neutral one kept its first, since two carriers together can be cheaper than one.

VASP's last line for each pure dopant is this, with the cell that it's for.

```
Zn2     1 F= -.17124987E+02 E0= -.17124525E+02  d E =-.922904E-03
F4      1 F= -.11426469E+02 E0= -.11426469E+02  d E =-.148604E-58
```

So for each atom they have −8.5623 eV for Zn and −2.8566 eV for F.

For the binaries it printed these.

```
Zn6N4       1 F= -.87698513E+02 E0= -.87698214E+02  d E =-.598784E-03
Zn2O2       1 F= -.35275505E+02 E0= -.35275505E+02  d E =-.483123E-12
Li1F1       1 F= -.11554531E+02 E0= -.11554531E+02  d E =-.857378E-76
F2H2        1 F= -.19069991E+02 E0= -.19069991E+02  d E =-.144227E-22
```

A binary D_m X_n with a formation energy ΔH from the pure elements allows at most Δμ(D) = (ΔH − n Δμ(X))/m.

| Binary | ΔH (eV for its formula) | Most Δμ of the dopant, O-rich (eV) | Most Δμ of the dopant, O-poor (eV) |
|---|---|---|---|
| Zn₃N₂ | −0.32 | −0.12 | 0.53 |
| ZnO | −3.40 | −0.08 | 1.65 |
| LiF | −6.38 | −5.01 | −5.88 |
| HF | −3.27 | −2.80 | −2.86 |

The lowest limit counts, and the pure element's is 0.

| Dopant | Δμ, O-rich (eV) | Δμ, O-poor (eV) |
|---|---|---|
| Zn | −0.12, by Zn₃N₂ | 0.00, by Zn |
| F | −5.01, by LiF | −5.88, by LiF |

## Choosing each dopant's site

Each was first relaxed on every distinct site, neutral, in the potential PET-MAD, which returned these energies in eV. A star marks a relaxation that hadn't ended. An element's distinct sites are numbered, and so are the voids between the atoms, the widest first.

| Dopant | Sites |
|---|---|
| Zn-on-Li substitute | Li1 −613.144; Li2 −614.218; Li3 −613.895; Li4 −613.216; Li5 −614.190; Li6 −613.872; Li7 −613.284; Li8 −613.174; Li9 −613.581; Li10 −613.570; Li11 −613.151; Li12 −614.152; Li13 −613.890; Li14 −613.232; Li15 −614.192; Li16 −614.110; Li17 −613.249; Li18 −612.670; Li19 −613.729; Li20 −613.597; Li21 −613.185; Li22 −614.214; Li23 −613.970; Li24 −613.268; Li25 −614.250; Li26 −613.883; Li27 −613.239; Li28 −613.168; Li29 −613.588; Li30 −613.597 |
| F-on-O substitute | O1 −613.333; O2 −613.053; O3 −612.710; O4 −613.652; O5 −613.456; O6 −613.072; O7 −612.702; O8 −613.823; O9 −613.467; O10 −613.035; O11 −612.686; O12 −613.821 |

Together these 42 relaxations took 3 min of wall time on 60 CPU cores.

## The dopants, one by one

Each cell's orbitals, correction and error bar are found as for the native defects.

### The Zn-on-Li substitute, on site Li25

#### Charge +1

VASP printed this energy after each step of the relaxation, in eV, and then these last iterations.

```
   1 F= -.64403268E+03 E0= -.64403268E+03  d E =-.104661E-32
   1 F= -.64457186E+03 E0= -.64457186E+03  d E =-.644572E+03
   2 F= -.64466938E+03 E0= -.64466938E+03  d E =-.644669E+03
   3 F= -.64469054E+03 E0= -.64469054E+03  d E =-.644691E+03
   4 F= -.64469770E+03 E0= -.64469770E+03  d E =-.644698E+03
   5 F= -.64470082E+03 E0= -.64470082E+03  d E =-.644701E+03
   6 F= -.64470299E+03 E0= -.64470299E+03  d E =-.644703E+03
   1 F= -.64470396E+03 E0= -.64470396E+03  d E =-.120230E-22

       N       E                     dE             d eps       ncg     rms          rms(c)
DAV:   1    -0.644723338623E+03   -0.64472E+03   -0.10575E+00   352   0.288E+00    0.928E-01
DAV:   2    -0.644711361242E+03    0.11977E-01   -0.55490E-02   356   0.736E-01    0.512E-01
DAV:   3    -0.644703518519E+03    0.78427E-02   -0.22424E-02   368   0.548E-01    0.122E-01
DAV:   4    -0.644704147748E+03   -0.62923E-03   -0.97665E-03   368   0.276E-01    0.128E-01
DAV:   5    -0.644703955515E+03    0.19223E-03   -0.11206E-03   320   0.111E-01
   1 F= -.64470396E+03 E0= -.64470396E+03  d E =-.120230E-22

  free  energy   TOTEN  =      -644.70395551 eV
  energy  without entropy=     -644.70395551  energy(sigma->0) =     -644.70395551
```

At this charge every ion could keep its nominal one. It started from the perfect crystal's positions, slightly shaken. In 8 steps F fell by 0.67 eV, E0 ended at −644.7040 eV, and the largest force ended at 0.027 eV/Å. Its electrons are even in number, and this run had no unpaired spins. The relaxation and the second sampling of k took 5 min of wall time on 16 CPU cores.

Its atoms are H 1 to 24, Li 25 to 83, N 84 to 95, O 96 to 119 and Zn 120. These are the relaxed atoms nearest to the defect, and any others that moved far.

| Atom | From the defect (Å) | Offset x, y, z (Å) | Moved (Å) |
|---|---|---|---|
| Zn120 (the defect's) | 0.00 | 0.00 0.00 0.00 | 0.04 |
| O107 | 1.99 | −1.03 −1.21 −1.21 | 0.04 |
| O115 | 1.99 | 1.02 1.21 −1.21 | 0.05 |
| N89 | 2.02 | 1.11 −1.17 1.21 | 0.06 |
| N87 | 2.02 | −1.12 1.18 1.20 | 0.07 |
| Li77 | 2.44 | 0.00 0.00 −2.44 | 0.10 |
| Li46 | 2.45 | 0.05 −2.44 −0.11 | 0.12 |
| Li56 | 2.45 | −0.05 2.45 −0.11 | 0.11 |
| Li66 | 2.66 | 0.00 0.00 2.66 | 0.15 |
| H5 | 2.68 | 2.05 −0.88 1.47 | 0.04 |
| H7 | 2.68 | −2.05 0.88 1.48 | 0.05 |
| H1 | 2.77 | −0.79 1.88 1.87 | 0.20 |
| H11 | 2.77 | 0.80 −1.88 1.87 | 0.19 |
| H19 | 3.09 | 2.54 0.93 1.49 | 0.05 |

VASP's levels round the last filled one were these, in eV.

```
 k-point     1 :       0.2300   -0.3130    0.4170
  band No.  band energies     occupation
    144       0.2593      2.00000
    145       0.3658      2.00000
    146       0.3690      2.00000
    147       0.4436      2.00000
    148       0.4917      2.00000
    149       0.5387      2.00000
    150       4.9274      0.00000
    151       5.8911      0.00000
    152       6.2316      0.00000
    153       6.3882      0.00000
    154       6.5107      0.00000
    155       6.5611      0.00000
```

The mean potential at the atoms differs from the perfect cell's so that −0.033 eV is added to each, and the perfect cell's highest filled level, 0.634 eV, is taken away. The shares are from VASP's projections on the atoms.

| Band | Level (eV) | Filling | Atoms spanned | Largest shares |
|---|---|---|---|---|
| 149 | −0.13 | 1.00 | 14.7 | O119 13%, O103 13%, N91 10% |
| 150 | 4.26 | 0.00 | 30 | N84 7%, N85 6%, N91 6% |

VASP's potentials at the atoms were these, in eV.

```
       1 -39.8064       2 -39.9007       3 -39.3002       4 -39.7975       5 -39.8261
       6 -39.7934       7 -39.8286       8 -39.8944       9 -39.3286      10 -39.7202
      11 -39.8023      12 -39.8091      13 -39.1439      14 -39.8777      15 -39.3328
      16 -39.7815      17 -39.2392      18 -39.7855      19 -39.2368      20 -39.8791
      21 -39.2945      22 -39.8011      23 -39.1479      24 -39.7335      25 -28.4628
      26 -27.4432      27 -27.7955      28 -28.0439      29 -27.9404      30 -27.2876
      31 -27.9626      32 -28.3858      33 -27.6956      34 -27.6932      35 -28.4555
      36 -28.3144      37 -27.5634      38 -28.0068      39 -27.9443      40 -27.6698
      41 -28.0116      42 -28.7765      43 -27.5615      44 -27.7823      45 -28.4444
      46 -27.7551      47 -27.2094      48 -27.9325      49 -27.4973      50 -27.4747
      51 -27.9770      52 -28.4409      53 -27.6808      54 -27.6423      55 -28.4937
      56 -27.7552      57 -27.5539      58 -28.0297      59 -28.0991      60 -27.4707
      61 -27.9602      62 -28.4182      63 -27.6927      64 -27.6622      65 -28.4984
      66 -28.9104      67 -27.8019      68 -28.0309      69 -28.0909      70 -27.6600
      71 -28.0108      72 -28.7633      73 -27.5638      74 -27.7787      75 -28.3626
      76 -27.4416      77 -27.6300      78 -27.9294      79 -27.2828      80 -27.9737
      81 -28.4209      82 -27.6842      83 -27.6689      84 -69.2127      85 -68.6701
      86 -69.2882      87 -69.5291      88 -69.3691      89 -69.5314      90 -69.1785
      91 -68.6711      92 -69.3668      93 -68.6033      94 -69.2999      95 -68.6073
      96 -75.0829      97 -75.2906      98 -75.6567      99 -75.1424     100 -75.0038
     101 -75.2729     102 -75.6853     103 -74.6887     104 -75.0491     105 -75.2990
     106 -75.6988     107 -75.6874     108 -75.0802     109 -75.2983     110 -75.6638
     111 -75.0503     112 -75.0547     113 -75.2862     114 -75.6745     115 -75.6824
     116 -74.9995     117 -75.2900     118 -75.6798     119 -74.6843     120 -41.7153
```

The point-charge model gives +0.235 eV for the images. Beyond 3.68 Å the 97 far atoms' potentials differ from the model's by −0.040 V, with a scatter of 0.043 V. So E_corr = 0.235 − (+1)(−0.040) = +0.275 eV.

E_defect − E_perfect = −644.7040 − (−636.8939) = −7.810 eV.

With the second sampling of k the same atoms gave this.

```
   1 F= -.64490201E+03 E0= -.64490201E+03  d E =-.208590E-31
```

There the difference is −644.9020 − (−637.0867) = −7.815 eV. The error bar is √(0.005² + 0.043² + 0.001²), which is rounded to 0.05 eV.

Against the pure elements, with E_F = 0, E_f = −7.810 + (0.275) + (−2.321) − (−8.562) + (+1)(−0.054) = −1.35 ± 0.05 eV. It becomes −1.35 + (−1.37) − (−0.12) = −2.59 eV when O-rich and −1.35 + (−0.50) − (0.00) = −1.85 eV when O-poor.

#### Charge 0

VASP printed this energy after each step of the relaxation, in eV, and then these last iterations.

```
   1 F= -.63880847E+03 E0= -.63880847E+03  d E =-.174923E-11  mag=     0.9998
   1 F= -.63970597E+03 E0= -.63970597E+03  d E =-.639706E+03  mag=     1.0000
   2 F= -.63979377E+03 E0= -.63979377E+03  d E =-.639794E+03  mag=     1.0000
   3 F= -.63982304E+03 E0= -.63982304E+03  d E =-.639823E+03  mag=     1.0000
   4 F= -.63983316E+03 E0= -.63983316E+03  d E =-.639833E+03  mag=     1.0000
   5 F= -.63983826E+03 E0= -.63983826E+03  d E =-.639838E+03  mag=     1.0000
   6 F= -.63984019E+03 E0= -.63984019E+03  d E =-.639840E+03  mag=     1.0000
   7 F= -.63984153E+03 E0= -.63984153E+03  d E =-.639842E+03  mag=     1.0000
   8 F= -.63984248E+03 E0= -.63984248E+03  d E =-.639842E+03  mag=     1.0000
   1 F= -.63984404E+03 E0= -.63984404E+03  d E =-.217141E-12  mag=     1.0000
   1 F= -.63976874E+03 E0= -.63976874E+03  d E =-.826571E-29  mag=     1.0000
   1 F= -.63984400E+03 E0= -.63984400E+03  d E =-.308618E-17  mag=     1.0036
   1 F= -.63984428E+03 E0= -.63984428E+03  d E =-.280074E-18  mag=     1.0000

       N       E                     dE             d eps       ncg     rms          rms(c)
...
DAV:   3    -0.639846376167E+03    0.45887E-02   -0.94596E-03   752   0.372E-01    0.135E-01
DAV:   4    -0.639845273141E+03    0.11030E-02   -0.53316E-03   872   0.296E-01    0.766E-02
DAV:   5    -0.639844919746E+03    0.35340E-03   -0.12350E-03   696   0.131E-01    0.469E-02
DAV:   6    -0.639844604476E+03    0.31527E-03   -0.13284E-04   448   0.965E-02    0.280E-02
DAV:   7    -0.639844258121E+03    0.34635E-03   -0.82229E-04   568   0.150E-01    0.369E-02
DAV:   8    -0.639844278565E+03   -0.20444E-04   -0.87953E-04   584   0.921E-02
   1 F= -.63984428E+03 E0= -.63984428E+03  d E =-.280074E-18  mag=     1.0000

  free  energy   TOTEN  =      -639.84427857 eV
  energy  without entropy=     -639.84427857  energy(sigma->0) =     -639.84427857
```

It started from PET-MAD's structure, with the bonds round one or two ions bent to hold the extra charge, slightly shaken. In 13 steps F fell by 1.04 eV, E0 ended at −639.8443 eV, and the largest force ended at 0.017 eV/Å. The cell's moment is 1.00 μB. The relaxation and the second sampling of k took 13 min of wall time on 16 CPU cores.

Its atoms are H 1 to 24, Li 25 to 83, N 84 to 95, O 96 to 119 and Zn 120. These are the relaxed atoms nearest to the defect, and any others that moved far or hold much spin, with the moments that VASP found in their spheres.

| Atom | From the defect (Å) | Offset x, y, z (Å) | Moved (Å) | Moment (μB) |
|---|---|---|---|---|
| Zn120 (the defect's) | 0.00 | 0.00 0.00 0.00 | 0.02 | 0.02 |
| N89 | 2.01 | 1.11 −1.17 1.20 | 0.09 | 0.03 |
| N87 | 2.01 | −1.11 1.18 1.20 | 0.09 | 0.03 |
| O107 | 2.01 | −1.03 −1.20 −1.24 | 0.03 | 0.01 |
| O115 | 2.01 | 1.02 1.21 −1.24 | 0.04 | 0.01 |
| Li77 | 2.43 | 0.00 0.01 −2.43 | 0.12 | 0.00 |
| Li46 | 2.45 | 0.06 −2.44 −0.12 | 0.13 | 0.00 |
| Li56 | 2.45 | −0.07 2.45 −0.12 | 0.13 | 0.00 |
| Li66 | 2.66 | −0.01 0.00 2.66 | 0.13 | 0.00 |
| H5 | 2.67 | 2.04 −0.87 1.49 | 0.05 | 0.00 |
| H7 | 2.68 | −2.04 0.88 1.50 | 0.06 | 0.00 |
| H11 | 2.79 | 0.83 −1.92 1.85 | 0.17 | 0.01 |
| H1 | 2.79 | −0.82 1.92 1.85 | 0.18 | 0.01 |
| H17 | 3.08 | −2.57 −0.88 1.47 | 0.02 | 0.00 |

VASP's levels round the last filled one were these, in eV.

```
 spin component 1
 k-point     1 :       0.2300   -0.3130    0.4170
  band No.  band energies     occupation
    145       0.2912      1.00000
    146       0.3274      1.00000
    147       0.3432      1.00000
    148       0.5903      1.00000
    149       0.6341      1.00000
    150       4.7854      1.00000
    151       5.7576      0.00000
    152       6.1624      0.00000
    153       6.3321      0.00000
    154       6.4245      0.00000
    155       6.5106      0.00000
    156       6.6481      0.00000
 spin component 2
 k-point     1 :       0.2300   -0.3130    0.4170
  band No.  band energies     occupation
    144       0.2550      1.00000
    145       0.2982      1.00000
    146       0.3411      1.00000
    147       0.3550      1.00000
    148       0.6198      1.00000
    149       0.6622      1.00000
    150       5.0648      0.00000
    151       6.0076      0.00000
    152       6.3578      0.00000
    153       6.4076      0.00000
    154       6.4607      0.00000
    155       6.5859      0.00000
```

The mean potential at the atoms differs from the perfect cell's so that −0.065 eV is added to each, and the perfect cell's highest filled level, 0.634 eV, is taken away. The shares are from VASP's projections on the atoms.

| Spin | Band | Level (eV) | Filling | Atoms spanned | Largest shares |
|---|---|---|---|---|---|
| up | 150 | 4.09 | 1.00 | 27.6 | N84 9%, N85 6%, N91 6% |
| up | 151 | 5.06 | 0.00 | 22.5 | N90 11%, N85 8%, N91 8% |
| down | 149 | −0.04 | 1.00 | 7.9 | N91 23%, N85 18%, N93 13% |
| down | 150 | 4.37 | 0.00 | 29.9 | N84 7%, N85 6%, N91 6% |

The orbital that holds the electron, or part of it, spans 27.6 atoms and lies near the conduction band's edge, so the electron has gone to the band. From this start the defect doesn't localise that carrier, so this isn't counted as a charge state of its own. The carrier is taken as free, which leaves out any weaker binding.

#### Its transition levels

Only charge +1 counts as a state of its own, so no level is found.

### The F-on-O substitute, on site O8

#### Charge +1

VASP printed this energy after each step of the relaxation, in eV, and then these last iterations.

```
   1 F= -.63700014E+03 E0= -.63700014E+03  d E =-.126999E-38
   1 F= -.63765807E+03 E0= -.63765807E+03  d E =-.637658E+03
   2 F= -.63786849E+03 E0= -.63786849E+03  d E =-.637868E+03
   3 F= -.63789547E+03 E0= -.63789547E+03  d E =-.637895E+03
   4 F= -.63791113E+03 E0= -.63791113E+03  d E =-.637911E+03
   5 F= -.63791520E+03 E0= -.63791520E+03  d E =-.637915E+03
   6 F= -.63791859E+03 E0= -.63791859E+03  d E =-.637919E+03
   7 F= -.63792031E+03 E0= -.63792031E+03  d E =-.637920E+03
   8 F= -.63792149E+03 E0= -.63792149E+03  d E =-.637921E+03
   9 F= -.63792252E+03 E0= -.63792252E+03  d E =-.637923E+03
  10 F= -.63792317E+03 E0= -.63792317E+03  d E =-.637923E+03
  11 F= -.63792363E+03 E0= -.63792363E+03  d E =-.637924E+03
   1 F= -.63792436E+03 E0= -.63792436E+03  d E =-.306736E-22

       N       E                     dE             d eps       ncg     rms          rms(c)
DAV:   1    -0.637942121162E+03   -0.63794E+03   -0.70927E-01   336   0.251E+00    0.662E-01
DAV:   2    -0.637932296587E+03    0.98246E-02   -0.52355E-02   336   0.649E-01    0.406E-01
DAV:   3    -0.637925103249E+03    0.71933E-02   -0.12463E-02   344   0.505E-01    0.153E-01
DAV:   4    -0.637924550138E+03    0.55311E-03   -0.13668E-02   352   0.422E-01    0.119E-01
DAV:   5    -0.637924360381E+03    0.18976E-03   -0.19036E-03   328   0.130E-01
   1 F= -.63792436E+03 E0= -.63792436E+03  d E =-.306736E-22

  free  energy   TOTEN  =      -637.92436038 eV
  energy  without entropy=     -637.92436038  energy(sigma->0) =     -637.92436038
```

At this charge every ion could keep its nominal one. It started from the perfect crystal's positions, slightly shaken. In 13 steps F fell by 0.92 eV, E0 ended at −637.9244 eV, and the largest force ended at 0.035 eV/Å. Its electrons are even in number, and this run had no unpaired spins. The relaxation and the second sampling of k took 5 min of wall time on 16 CPU cores.

Its atoms are H 1 to 24, Li 25 to 84, N 85 to 96, O 97 to 119 and F 120. These are the relaxed atoms nearest to the defect, and any others that moved far.

| Atom | From the defect (Å) | Offset x, y, z (Å) | Moved (Å) |
|---|---|---|---|
| F120 (the defect's) | 0.00 | 0.00 0.00 0.00 | 0.06 |
| Li60 | 1.96 | −1.15 1.11 −1.13 | 0.09 |
| Li69 | 1.99 | 1.22 1.01 1.20 | 0.12 |
| Li56 | 2.07 | −1.20 1.11 1.27 | 0.12 |
| Li67 | 2.07 | 1.28 1.14 −1.16 | 0.15 |
| Li70 | 2.07 | 1.30 −1.31 −0.93 | 0.20 |
| Li77 | 2.09 | −1.14 −1.36 −1.11 | 0.12 |
| Li79 | 2.38 | −1.31 −1.42 1.39 | 0.32 |
| O113 | 3.11 | −2.20 −0.10 −2.18 | 0.05 |
| O100 | 3.11 | −2.22 2.18 0.08 | 0.04 |
| H19 | 3.11 | 1.45 −0.38 2.73 | 0.03 |
| O109 | 3.13 | 0.07 2.20 −2.23 | 0.03 |
| N92 | 3.21 | 0.05 2.21 2.33 | 0.04 |
| O101 | 3.22 | 2.36 −0.10 −2.19 | 0.04 |

VASP's levels round the last filled one were these, in eV.

```
 k-point     1 :       0.2300   -0.3130    0.4170
  band No.  band energies     occupation
    139       0.1816      2.00000
    140       0.2617      2.00000
    141       0.2812      2.00000
    142       0.3384      2.00000
    143       0.4310      2.00000
    144       0.5321      2.00000
    145       5.1003      0.00000
    146       6.0426      0.00000
    147       6.3361      0.00000
    148       6.4599      0.00000
    149       6.4818      0.00000
    150       6.6225      0.00000
```

The mean potential at the atoms differs from the perfect cell's so that −0.029 eV is added to each, and the perfect cell's highest filled level, 0.634 eV, is taken away. The shares are from VASP's projections on the atoms.

| Band | Level (eV) | Filling | Atoms spanned | Largest shares |
|---|---|---|---|---|
| 144 | −0.13 | 1.00 | 4.8 | N86 43%, O104 10%, N96 7% |
| 145 | 4.44 | 0.00 | 28.3 | N85 7%, N91 7%, N92 6% |

VASP's potentials at the atoms were these, in eV.

```
       1 -39.3313       2 -39.7785       3 -39.1988       4 -39.7203       5 -39.2516
       6 -39.7332       7 -39.3370       8 -39.7705       9 -39.1993      10 -39.6535
      11 -39.1852      12 -39.6913      13 -39.1507      14 -39.7790      15 -39.3602
      16 -39.7303      17 -39.1540      18 -39.7447      19 -39.2188      20 -39.7866
      21 -39.3133      22 -39.6927      23 -39.1092      24 -39.6784      25 -28.4448
      26 -27.4981      27 -27.6846      28 -28.1078      29 -27.9689      30 -27.4630
      31 -28.0250      32 -28.4025      33 -27.8211      34 -27.8188      35 -28.4488
      36 -28.3453      37 -27.6682      38 -28.0878      39 -27.9213      40 -27.6602
      41 -28.0814      42 -28.7568      43 -27.6981      44 -27.8969      45 -28.3923
      46 -27.5557      47 -27.3751      48 -27.9954      49 -27.5089      50 -27.5278
      51 -28.0579      52 -28.4263      53 -27.8347      54 -27.7753      55 -28.4682
      56 -28.1287      57 -27.7327      58 -28.1122      59 -27.9382      60 -27.9477
      61 -28.0318      62 -28.3921      63 -27.8548      64 -27.8475      65 -28.4655
      66 -28.4201      67 -28.1464      68 -28.0791      69 -28.5527      70 -28.1781
      71 -28.0838      72 -28.7716      73 -27.7720      74 -27.8970      75 -28.3623
      76 -27.5171      77 -27.9705      78 -27.9955      79 -28.1051      80 -27.4413
      81 -28.0514      82 -28.4291      83 -27.8261      84 -27.8411      85 -69.1340
      86 -68.5359      87 -69.2144      88 -68.7909      89 -69.2449      90 -68.6723
      91 -69.1369      92 -68.7013      93 -69.2544      94 -68.6193      95 -69.2323
      96 -68.5600      97 -75.1781      98 -75.3754      99 -75.6811     100 -75.2372
     101 -75.2599     102 -75.3829     103 -75.6930     104 -74.7814     105 -75.2697
     106 -75.3979     107 -75.7036     108 -74.9973     109 -75.3194     110 -75.4210
     111 -75.6775     112 -75.2179     113 -75.2356     114 -75.3648     115 -75.6923
     116 -75.1010     117 -75.3912     118 -75.7047     119 -74.8445     120 -83.0899
```

The point-charge model gives +0.235 eV for the images. Beyond 3.68 Å the 98 far atoms' potentials differ from the model's by −0.007 V, with a scatter of 0.040 V. So E_corr = 0.235 − (+1)(−0.007) = +0.242 eV.

E_defect − E_perfect = −637.9244 − (−636.8939) = −1.030 eV.

With the second sampling of k the same atoms gave this.

```
   1 F= -.63810773E+03 E0= -.63810773E+03  d E =-.208148E-32
```

There the difference is −638.1077 − (−637.0867) = −1.021 eV. The error bar is √(0.009² + 0.040² + 0.002²), which is rounded to 0.04 eV.

Against the pure elements, with E_F = 0, E_f = −1.030 + (0.242) + (−5.676) − (−2.857) + (+1)(−0.054) = −3.66 ± 0.04 eV. It becomes −3.66 + (−3.32) − (−5.01) = −1.97 eV when O-rich and −3.66 + (−5.05) − (−5.88) = −2.84 eV when O-poor.

#### Charge 0

VASP printed this energy after each step of the relaxation, in eV, and then these last iterations.

```
   1 F= -.63226245E+03 E0= -.63226245E+03  d E =-.111569E-17  mag=     1.0000
   1 F= -.63279573E+03 E0= -.63279573E+03  d E =-.632796E+03  mag=     1.0000
   2 F= -.63285831E+03 E0= -.63285831E+03  d E =-.632858E+03  mag=     1.0000
   3 F= -.63288116E+03 E0= -.63288116E+03  d E =-.632881E+03  mag=     1.0000
   4 F= -.63289051E+03 E0= -.63289051E+03  d E =-.632891E+03  mag=     1.0000
   5 F= -.63289436E+03 E0= -.63289436E+03  d E =-.632894E+03  mag=     1.0000
   6 F= -.63289571E+03 E0= -.63289571E+03  d E =-.632896E+03  mag=     1.0000
   1 F= -.63289664E+03 E0= -.63289664E+03  d E =-.489466E-14  mag=     1.0000

       N       E                     dE             d eps       ncg     rms          rms(c)
DAV:   1    -0.632896635618E+03   -0.63290E+03   -0.68331E-05   368   0.211E-02    0.661E-03
DAV:   2    -0.632896637030E+03   -0.14122E-05   -0.92202E-06   336   0.720E-03    0.761E-03
DAV:   3    -0.632896637184E+03   -0.15350E-06   -0.21232E-06   320   0.300E-03
   1 F= -.63289664E+03 E0= -.63289664E+03  d E =-.489466E-14  mag=     1.0000

  free  energy   TOTEN  =      -632.89663718 eV
  energy  without entropy=     -632.89663718  energy(sigma->0) =     -632.89663718
```

It started from PET-MAD's structure, with the bonds round one or two ions bent to hold the extra charge, slightly shaken. In 8 steps F fell by 0.63 eV, E0 ended at −632.8966 eV, and the largest force ended at 0.031 eV/Å. The cell's moment is 1.00 μB. The relaxation and the second sampling of k took 19 min of wall time on 16 CPU cores.

Its atoms are H 1 to 24, Li 25 to 84, N 85 to 96, O 97 to 119 and F 120. These are the relaxed atoms nearest to the defect, and any others that moved far or hold much spin, with the moments that VASP found in their spheres.

| Atom | From the defect (Å) | Offset x, y, z (Å) | Moved (Å) | Moment (μB) |
|---|---|---|---|---|
| F120 (the defect's) | 0.00 | 0.00 0.00 0.00 | 0.15 | 0.00 |
| Li60 | 1.94 | −1.18 1.12 −1.06 | 0.11 | 0.00 |
| Li67 | 2.00 | 1.24 1.14 −1.08 | 0.15 | 0.00 |
| Li69 | 2.00 | 1.20 0.99 1.27 | 0.09 | 0.00 |
| Li70 | 2.01 | 1.28 −1.31 −0.84 | 0.22 | 0.00 |
| Li77 | 2.04 | −1.15 −1.34 −1.02 | 0.11 | 0.00 |
| Li56 | 2.13 | −1.24 1.11 1.33 | 0.12 | 0.00 |
| Li79 | 2.52 | −1.40 −1.46 1.50 | 0.40 | 0.01 |
| O113 | 3.07 | −2.23 −0.10 −2.11 | 0.04 | 0.00 |
| O109 | 3.08 | 0.05 2.20 −2.15 | 0.01 | 0.00 |
| O100 | 3.13 | −2.25 2.17 0.12 | 0.08 | 0.00 |
| O101 | 3.16 | 2.34 −0.09 −2.12 | 0.03 | 0.00 |
| H19 | 3.16 | 1.45 −0.39 2.79 | 0.04 | 0.00 |
| N92 | 3.20 | 0.03 2.21 2.32 | 0.15 | 0.03 |

VASP's levels round the last filled one were these, in eV.

```
 spin component 1
 k-point     1 :       0.2300   -0.3130    0.4170
  band No.  band energies     occupation
    140       0.1951      1.00000
    141       0.2747      1.00000
    142       0.3324      1.00000
    143       0.5563      1.00000
    144       0.6946      1.00000
    145       4.9518      1.00000
    146       5.8462      0.00000
    147       6.2682      0.00000
    148       6.3591      0.00000
    149       6.4198      0.00000
    150       6.5718      0.00000
    151       6.6758      0.00000
 spin component 2
 k-point     1 :       0.2300   -0.3130    0.4170
  band No.  band energies     occupation
    139       0.1590      1.00000
    140       0.2089      1.00000
    141       0.2969      1.00000
    142       0.3573      1.00000
    143       0.5874      1.00000
    144       0.7239      1.00000
    145       5.2310      0.00000
    146       6.1513      0.00000
    147       6.3438      0.00000
    148       6.4097      0.00000
    149       6.5116      0.00000
    150       6.6171      0.00000
```

The mean potential at the atoms differs from the perfect cell's so that −0.063 eV is added to each, and the perfect cell's highest filled level, 0.634 eV, is taken away. The shares are from VASP's projections on the atoms.

| Spin | Band | Level (eV) | Filling | Atoms spanned | Largest shares |
|---|---|---|---|---|---|
| up | 145 | 4.25 | 1.00 | 27 | N85 8%, N92 8%, N91 7% |
| up | 146 | 5.15 | 0.00 | 21.4 | N91 10%, N85 9%, N86 9% |
| down | 144 | 0.03 | 1.00 | 4.2 | N86 46%, N96 12%, N94 5% |
| down | 145 | 4.53 | 0.00 | 29.2 | N85 7%, N91 7%, N92 6% |

The orbital that holds the electron, or part of it, spans 27 atoms and lies near the conduction band's edge, so the electron has gone to the band. From this start the defect doesn't localise that carrier, so this isn't counted as a charge state of its own. The carrier is taken as free, which leaves out any weaker binding.

#### Its transition levels

Only charge +1 counts as a state of its own, so no level is found.

## All the dopants' energies

| Dopant | Charge | O-rich (eV) | O-poor (eV) | Error bar (eV) |
|---|---|---|---|---|
| Zn-on-Li substitute | +1 | −2.59 | −1.85 | 0.05 |
| F-on-O substitute | +1 | −1.97 | −2.84 | 0.04 |

These are for a Fermi level at the valence band's top. A value that stays negative at the crystal's own Fermi level means that the dopant would alloy with it, or form a compound that wasn't counted.

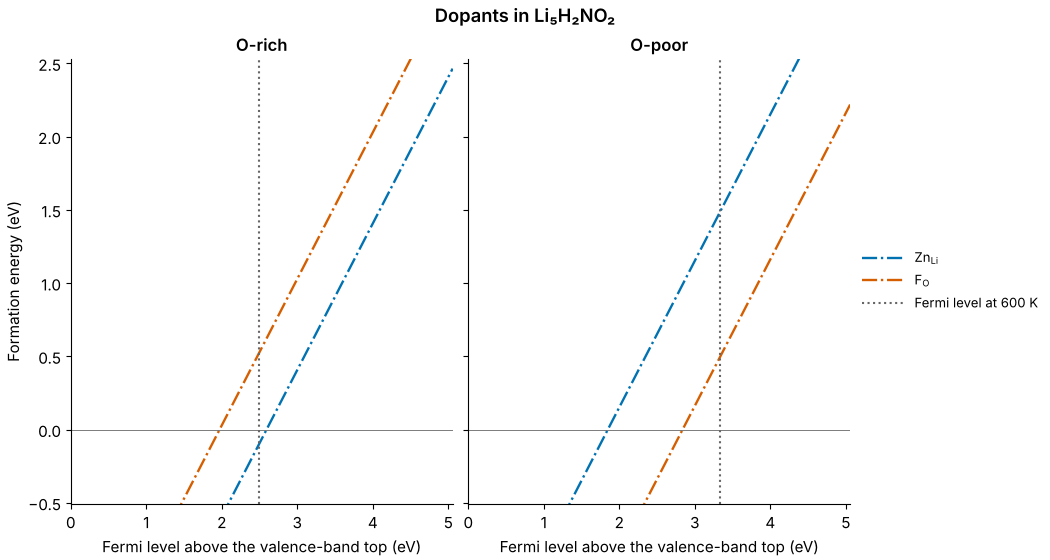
Each dopant's formation energy against the Fermi level, in the lowest of the charge states that gave an energy, under O-rich and O-poor conditions. A line's slope is the charge, and a dot is a transition level. Each dopant is as rich as its element and the binaries that were calculated allow, and its subscript is the site that it takes, or i between the sites. The dotted line is the Fermi level at which the undoped crystal is neutral at 600 K. Lines above 2.5 eV or below −0.5 eV are cut off.

| Dopant | Transition levels (eV above the valence band's top) |
|---|---|
| Zn-on-Li substitute | +1 throughout, of the charges tried |
| F-on-O substitute | +1 throughout, of the charges tried |

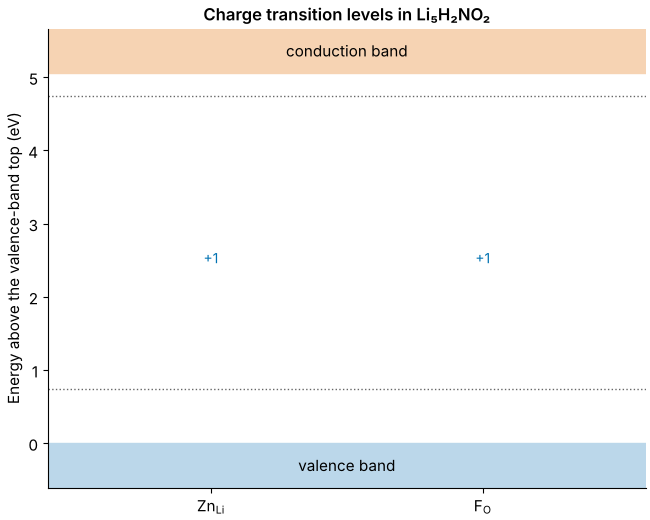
Each dopant's transition levels in the gap, as black bars, with the charge that it takes for a Fermi level between them. Only some charges were tried, so a level can be missing, most of all for a dear defect. One without a bar keeps one of those charges across the gap, and a range too narrow for a label has none. The band edges are HSE06's, and the dotted lines are those of r²SCAN+rVV10.

## What doping would give

For each dopant the neutrality of the crystal was solved again, with 1.0×10¹⁸ of its atoms per cm³ put in whether or not they would dissolve. The native defects reach equilibrium with them at 600 K, and all are then frozen and cooled to 300 K. Where native defects are cheap they take up a dopant's charge, and the carriers stay near the undoped crystal's, which has under 1 holes and under 1 electrons per cm³ when O-rich and under 1 holes and under 1 electrons per cm³ when O-poor.

| Dopant | Condition | Fermi level at 600 K (eV) | Commonest native defect (cm⁻³) | Fermi level at 300 K (eV) | Free holes (cm⁻³) | Free electrons (cm⁻³) | Self-trapped carriers (cm⁻³) | The sought free carrier, middle 68% of 150 draws from the error bars |
|---|---|---|---|---|---|---|---|---|
| Zn-on-Li substitute | O-rich | 2.49 | Li vacancy, 2.1×10²¹ | 2.06 | under 1 | under 1 | under 1 | electrons, under 1 |
| Zn-on-Li substitute | O-poor | 3.33 | Li-on-H antisite, 2.1×10²¹ | 2.83 | under 1 | under 1 | under 1 | electrons, under 1 |
| F-on-O substitute | O-rich | 2.49 | Li vacancy, 2.1×10²¹ | 2.06 | under 1 | under 1 | under 1 | electrons, under 1 |
| F-on-O substitute | O-poor | 3.33 | Li-on-H antisite, 2.1×10²¹ | 2.83 | under 1 | under 1 | under 1 | electrons, under 1 |

## Limits

Each dopant was tried on one site, from one start for each charge. One that would rather sit elsewhere, or pair with a native defect, could compensate itself, and that wasn't tested. The error bars leave out the cell's size and the functional.
